# Powder patterns and thermal motion: Ca2Hf3Se8S24, polymorph S2

DFT here is VASP in r²SCAN+rVV10.

The nominal charges in Ca2Hf3Se8S24 are Ca +2, Hf +4, Se +4 and S -2.

The phonons here are calculated in the learned interatomic potential that was used for the structure search.

A powder pattern is how a laboratory would recognise the phase. The lines' places follow from the cell by Bragg's law, λ = 2d sin θ, and their strengths from the structure factor F = Σ f·exp(−2π² g·U·g)·exp(2πi g·r), summed over the atoms. Here g is the reciprocal vector of length 1/d, r an atom's place, U its tensor of mean square displacements, and f its scattering strength. For X-rays f starts at the atomic number and falls with sin θ/λ, and for neutrons it's a fixed length, which doesn't grow with the atomic number. Both come from standard tables for neutral, natural atoms. The wavelength is set to λ = 1.5406 Å (copper Kα₁) throughout.

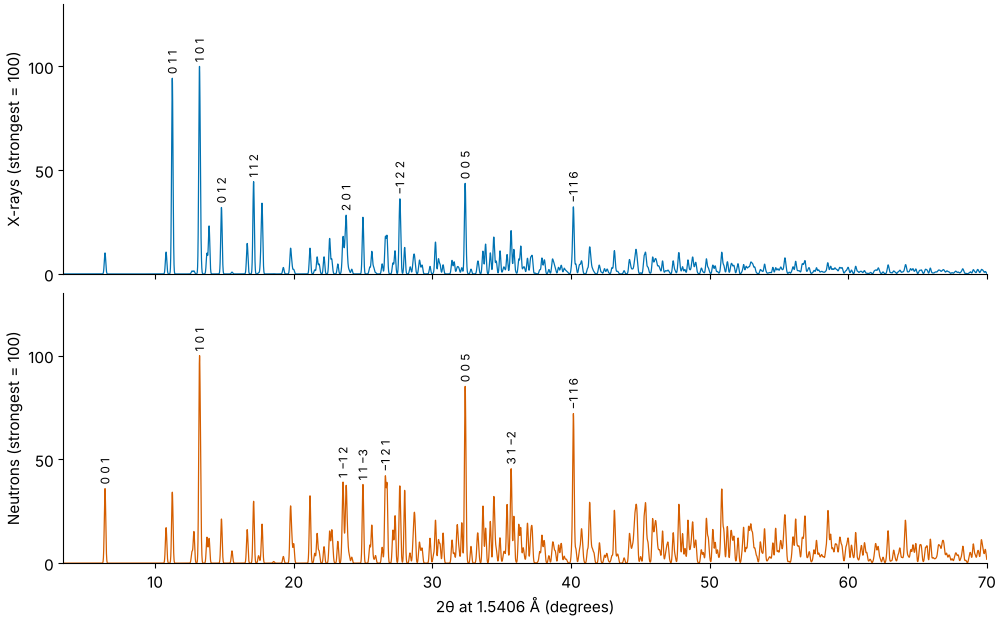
The calculated powder pattern of S2, for X-rays (top) and neutrons (bottom). Lines are given a full width of 0.12°, and some strong peaks are labelled, in the conventional cell of S2, by the reflection that adds the most at their top.

## Polymorph S2

DFT's static cell, in P1, has a = 8.119, b = 8.666 and c = 14.034 Å, with α = 77.7°, β = 89.4° and γ = 74.5°. The thermal strain comes from the learned potential's phonons in twelve strained cells. To first order it is the elastic compliance times Σ E·γ/V, where E is a mode's energy with its zero-point part, γ its Grüneisen tensor and V the volume. At 300 K that gives 0.84%, 0.75% and 1.06% along a, b and c. The cell then has a = 8.187, b = 8.731 and c = 14.182 Å, with α = 77.3°, β = 89.2° and γ = 74.2°, which is 2.4% larger in volume. The fractional coordinates are left as DFT's.

### Thermal motion

An atom of mass m has U = Σ E·e·e*/(m·ω²), averaged over the mesh's wave vectors and summed over the branches, where E is a mode's energy with its zero-point part and e the atom's part of its eigenvector. These come from the learned potential's harmonic phonons, on a mesh of 10×10×6. A finite mesh misses a little of the longest waves' motion. At 300 K the distinct sites have the following, in Å², with B = 8π²U for the mean.

| Element and Wyckoff letter | x | y | z | Least U | Middle | Greatest | Mean U | B |
| --- | --- | --- | --- | --- | --- | --- | --- | --- |
| S a | 0.6699 | 0.0163 | 0.1498 | 0.0166 | 0.0223 | 0.0421 | 0.0270 | 2.13 |
| S a | 0.7122 | 0.4587 | 0.8720 | 0.0139 | 0.0276 | 0.0530 | 0.0315 | 2.49 |
| S a | 0.2751 | 0.6769 | 0.6865 | 0.0143 | 0.0211 | 0.0283 | 0.0212 | 1.68 |
| S a | 0.6801 | 0.3396 | 0.2995 | 0.0136 | 0.0274 | 0.0341 | 0.0250 | 1.98 |
| S a | 0.0206 | 0.5846 | 0.4468 | 0.0125 | 0.0159 | 0.0213 | 0.0166 | 1.31 |
| S a | 0.8446 | 0.7246 | 0.3306 | 0.0135 | 0.0169 | 0.0200 | 0.0168 | 1.32 |
| S a | 0.5271 | 0.9928 | 0.3889 | 0.0140 | 0.0170 | 0.0232 | 0.0181 | 1.43 |
| S a | 0.6416 | 0.8159 | 0.6736 | 0.0149 | 0.0211 | 0.0239 | 0.0200 | 1.58 |
| S a | 0.9434 | 0.3028 | 0.2880 | 0.0136 | 0.0183 | 0.0394 | 0.0238 | 1.88 |
| S a | 0.6488 | 0.0668 | 0.8708 | 0.0160 | 0.0405 | 0.0483 | 0.0349 | 2.76 |
| S a | 0.1492 | 0.9529 | 0.2769 | 0.0158 | 0.0170 | 0.0227 | 0.0185 | 1.46 |
| S a | 0.8517 | 0.0980 | 0.7959 | 0.0147 | 0.0339 | 0.0478 | 0.0321 | 2.54 |
| S a | 0.3064 | 0.4672 | 0.6351 | 0.0163 | 0.0170 | 0.0288 | 0.0207 | 1.64 |
| S a | 0.1736 | 0.3033 | 0.7225 | 0.0162 | 0.0260 | 0.0373 | 0.0265 | 2.09 |
| S a | 0.5779 | 0.5733 | 0.5097 | 0.0117 | 0.0134 | 0.0147 | 0.0132 | 1.05 |
| S a | 0.9105 | 0.9845 | 0.4845 | 0.0107 | 0.0149 | 0.0159 | 0.0138 | 1.09 |
| S a | 0.1849 | 0.1879 | 0.9887 | 0.0171 | 0.0299 | 0.0541 | 0.0337 | 2.66 |
| S a | 0.3066 | 0.0983 | 0.6820 | 0.0180 | 0.0307 | 0.0498 | 0.0328 | 2.59 |
| S a | 0.2336 | 0.1272 | 0.5319 | 0.0166 | 0.0192 | 0.0402 | 0.0254 | 2.00 |
| S a | 0.8667 | 0.6290 | 0.6782 | 0.0125 | 0.0183 | 0.0264 | 0.0191 | 1.51 |
| S a | 0.4690 | 0.7558 | 0.1712 | 0.0197 | 0.0259 | 0.0419 | 0.0292 | 2.30 |
| S a | 0.8098 | 0.1780 | 0.1023 | 0.0138 | 0.0253 | 0.0294 | 0.0229 | 1.80 |
| S a | 0.7397 | 0.2419 | 0.6630 | 0.0163 | 0.0174 | 0.0362 | 0.0233 | 1.84 |
| S a | 0.4215 | 0.1985 | 0.4475 | 0.0155 | 0.0234 | 0.0382 | 0.0257 | 2.03 |
| Ca a | 0.2516 | 0.7999 | 0.4674 | 0.0129 | 0.0201 | 0.0241 | 0.0190 | 1.50 |
| Ca a | 0.8546 | 0.3190 | 0.4756 | 0.0122 | 0.0175 | 0.0272 | 0.0190 | 1.50 |
| Se a | 0.0361 | 0.5340 | 0.0836 | 0.0263 | 0.0369 | 0.0416 | 0.0349 | 2.76 |
| Se a | 0.4998 | 0.6291 | 0.0522 | 0.0194 | 0.0410 | 0.0500 | 0.0368 | 2.90 |
| Se a | 0.2665 | 0.6913 | 0.2685 | 0.0181 | 0.0223 | 0.0306 | 0.0236 | 1.87 |
| Se a | 0.2607 | 0.2828 | 0.1088 | 0.0225 | 0.0309 | 0.0377 | 0.0304 | 2.40 |
| Se a | 0.0830 | 0.6430 | 0.9243 | 0.0244 | 0.0331 | 0.0655 | 0.0410 | 3.24 |
| Se a | 0.2893 | 0.7959 | 0.9304 | 0.0256 | 0.0327 | 0.0538 | 0.0374 | 2.95 |
| Se a | 0.5071 | 0.3430 | 0.8749 | 0.0143 | 0.0268 | 0.0417 | 0.0276 | 2.18 |
| Se a | 0.0341 | 0.0097 | 0.0355 | 0.0164 | 0.0242 | 0.0318 | 0.0241 | 1.91 |
| Hf a | 0.8282 | 0.0464 | 0.2956 | 0.0109 | 0.0151 | 0.0160 | 0.0140 | 1.11 |
| Hf a | 0.5927 | 0.5230 | 0.7005 | 0.0116 | 0.0126 | 0.0181 | 0.0141 | 1.11 |
| Hf a | 0.7622 | 0.7677 | 0.5045 | 0.0109 | 0.0125 | 0.0169 | 0.0134 | 1.06 |

| T (K) | Mean U of S | Mean U of Ca | Mean U of Se | Mean U of Hf |
| --- | --- | --- | --- | --- |
| 0 | 0.0036 | 0.0033 | 0.0030 | 0.0013 |
| 100 | 0.0088 | 0.0071 | 0.0111 | 0.0048 |
| 200 | 0.0162 | 0.0129 | 0.0215 | 0.0093 |
| 300 | 0.0238 | 0.0190 | 0.0320 | 0.0138 |
| 400 | 0.0315 | 0.0251 | 0.0425 | 0.0184 |
| 600 | 0.0470 | 0.0375 | 0.0637 | 0.0276 |
| 900 | 0.0704 | 0.0561 | 0.0955 | 0.0413 |

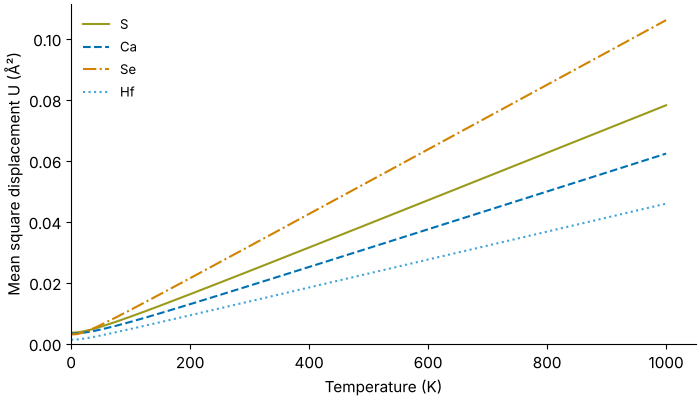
The harmonic mean square displacement along one direction in S2, averaged over directions and over each element's atoms. What remains at 0 K is zero-point motion.

### The strongest X-ray line, worked through

For 1 0 1, d = 6.7012 Å, so 2θ = 13.20° and sin θ/λ = 0.0746 per Å. Each element's sum is over its atoms in the calculated cell of 37, and holds their phases and thermal factors.

| Element | f (electrons) | Sum, real part | Imaginary part |
| --- | --- | --- | --- |
| S | 14.91 | 1.536 | −1.481 |
| Ca | 18.24 | −0.670 | −0.110 |
| Se | 32.49 | −0.517 | 2.954 |
| Hf | 69.43 | 0.338 | 2.644 |

Adding f times each sum gives |F| = 256.0 electrons. The line's strength is |F|² times the number of equivalent reflections, 2, times the Lorentz and polarisation factor (1 + cos²2θ)/(sin²θ·cos θ) = 148.4. Neutrons have the same form without the factor 1 + cos²2θ.

### Lines

From 2θ = 3.1° to 70°, 590 distinct reflections reach 1% of the strongest for X-rays or for neutrons. These are the 150 strongest. Reflections that overlap are listed apart.

| h k l | d (Å) | 2θ (°) | Equivalents | X-ray F (electrons) | X-ray strength (strongest = 100) | Neutron F (fm) | Neutron strength (strongest = 100) |
| --- | --- | --- | --- | --- | --- | --- | --- |
| 0 0 1 | 13.8179 | 6.39 | 2 | 40.4 | 10.8 | 12.2 | 40.7 |
| 0 1 0 | 8.1877 | 10.80 | 2 | 69.9 | 11.2 | 14.1 | 19.4 |
| 1 0 0 | 7.8701 | 11.23 | 2 | 83.9 | 14.9 | 5.1 | 2.4 |
| 0 1 1 | 7.8617 | 11.25 | 2 | 201.5 | 85.7 | 20.2 | 36.4 |
| 0 0 2 | 6.9089 | 12.80 | 2 | 30.9 | 1.6 | 15.7 | 17.2 |
| 1 0 1 | 6.7012 | 13.20 | 2 | 256.0 | 100.0 | 39.2 | 100.0 |
| 1 1 0 | 6.6638 | 13.28 | 2 | 106.9 | 17.2 | 22.9 | 33.9 |
| 0 1 −1 | 6.4377 | 13.74 | 2 | 85.9 | 10.4 | 15.3 | 14.0 |
| 1 1 1 | 6.3669 | 13.90 | 2 | 133.5 | 24.5 | 15.1 | 13.4 |
| 0 1 2 | 5.9850 | 14.79 | 2 | 167.7 | 34.1 | 21.5 | 24.1 |
| 1 0 −2 | 5.3208 | 16.65 | 2 | 128.2 | 15.6 | 21.1 | 18.3 |
| 1 1 2 | 5.1783 | 17.11 | 2 | 229.3 | 47.3 | 29.4 | 33.8 |
| 1 −1 0 | 5.0249 | 17.64 | 2 | 98.5 | 8.2 | 6.5 | 1.6 |
| −1 1 1 | 5.0012 | 17.72 | 2 | 201.5 | 34.0 | 23.9 | 20.9 |
| 1 1 −2 | 4.4881 | 19.77 | 2 | 92.0 | 5.7 | 23.7 | 16.6 |
| 1 −1 1 | 4.4855 | 19.78 | 2 | 99.4 | 6.6 | 20.4 | 12.3 |
| 0 1 3 | 4.4663 | 19.86 | 2 | 81.9 | 4.4 | 19.8 | 11.5 |
| −1 1 2 | 4.4353 | 20.00 | 2 | 58.8 | 2.3 | 19.0 | 10.4 |
| 1 2 1 | 4.1921 | 21.18 | 2 | 148.7 | 12.8 | 37.2 | 35.7 |
| 0 2 0 | 4.0938 | 21.69 | 2 | 124.9 | 8.6 | 25.5 | 16.0 |
| 2 1 0 | 4.0028 | 22.19 | 2 | 129.2 | 8.8 | 19.6 | 9.0 |
| 0 2 2 | 3.9308 | 22.60 | 2 | 152.7 | 11.8 | 22.1 | 11.1 |
| 2 1 1 | 3.9089 | 22.73 | 2 | 73.9 | 2.7 | 18.2 | 7.5 |
| 1 2 2 | 3.9058 | 22.75 | 2 | 96.9 | 4.7 | 19.4 | 8.5 |
| 2 0 −1 | 3.8335 | 23.18 | 2 | 103.2 | 5.1 | 23.4 | 11.9 |
| 2 1 −1 | 3.7837 | 23.49 | 2 | 77.0 | 2.8 | 19.9 | 8.4 |
| 1 −1 2 | 3.7722 | 23.57 | 2 | 195.5 | 17.7 | 44.0 | 40.6 |
| 1 2 −1 | 3.7522 | 23.69 | 2 | 161.3 | 11.9 | 21.6 | 9.7 |
| 2 0 1 | 3.7374 | 23.79 | 2 | 243.7 | 27.0 | 43.4 | 38.7 |
| −1 1 3 | 3.7227 | 23.88 | 2 | 106.8 | 5.1 | 24.2 | 12.0 |
| 1 1 −3 | 3.5596 | 25.00 | 2 | 232.8 | 22.2 | 41.5 | 32.2 |
| 2 1 2 | 3.5588 | 25.00 | 2 | 129.8 | 6.9 | 24.1 | 10.8 |
| 2 0 −2 | 3.4925 | 25.48 | 2 | 93.0 | 3.4 | 23.0 | 9.6 |
| 0 2 3 | 3.4719 | 25.64 | 2 | 170.3 | 11.3 | 32.7 | 19.1 |
| 2 1 −2 | 3.3755 | 26.38 | 2 | 118.7 | 5.2 | 22.6 | 8.6 |
| 2 2 1 | 3.3494 | 26.59 | 2 | 72.2 | 1.9 | 27.1 | 12.2 |
| −1 2 1 | 3.3464 | 26.62 | 2 | 212.5 | 16.2 | 44.1 | 32.3 |
| 2 2 0 | 3.3319 | 26.73 | 2 | 227.6 | 18.4 | 49.9 | 41.0 |
| 1 −2 0 | 3.2809 | 27.16 | 2 | 125.9 | 5.5 | 33.4 | 17.8 |
| 1 1 4 | 3.2622 | 27.32 | 2 | 164.1 | 9.1 | 40.3 | 25.6 |
| −1 2 2 | 3.2245 | 27.64 | 2 | 230.1 | 17.5 | 40.3 | 25.0 |
| 1 0 −4 | 3.2208 | 27.67 | 2 | 151.6 | 7.6 | 16.8 | 4.4 |
| 2 −1 0 | 3.2177 | 27.70 | 2 | 184.7 | 11.2 | 28.5 | 12.4 |
| 2 2 2 | 3.1835 | 28.01 | 2 | 205.4 | 13.6 | 51.4 | 39.7 |
| 2 1 3 | 3.1168 | 28.62 | 2 | 127.4 | 5.0 | 26.9 | 10.5 |
| 1 0 4 | 3.1085 | 28.70 | 2 | 154.1 | 7.3 | 35.6 | 18.2 |
| −1 1 4 | 3.1015 | 28.76 | 2 | 101.8 | 3.2 | 31.2 | 13.9 |
| −2 1 2 | 3.0709 | 29.05 | 2 | 124.2 | 4.6 | 24.7 | 8.5 |
| 2 −1 1 | 3.0490 | 29.27 | 2 | 119.2 | 4.2 | 22.6 | 7.1 |
| 0 2 4 | 2.9925 | 29.83 | 2 | 117.2 | 3.9 | 31.9 | 13.6 |
| 0 1 −4 | 2.9538 | 30.23 | 2 | 232.7 | 14.8 | 41.1 | 22.1 |
| 2 1 −3 | 2.9341 | 30.44 | 2 | 166.5 | 7.5 | 30.7 | 12.1 |
| 2 0 3 | 2.9231 | 30.56 | 2 | 131.9 | 4.6 | 27.6 | 9.7 |
| 1 1 −4 | 2.9029 | 30.78 | 2 | 53.4 | 0.8 | 25.1 | 8.0 |
| 2 2 3 | 2.9027 | 30.78 | 2 | 120.1 | 3.8 | 24.8 | 7.8 |
| 1 3 2 | 2.8439 | 31.43 | 2 | 138.7 | 4.8 | 29.4 | 10.5 |
| −2 1 3 | 2.8118 | 31.80 | 2 | 100.5 | 2.5 | 38.4 | 17.5 |
| 2 −1 2 | 2.7840 | 32.13 | 2 | 115.3 | 3.2 | 43.5 | 22.0 |
| 0 0 5 | 2.7636 | 32.37 | 2 | 407.7 | 39.2 | 86.2 | 85.1 |
| 0 3 2 | 2.7592 | 32.42 | 2 | 118.4 | 3.3 | 28.5 | 9.3 |
| 0 3 0 | 2.7292 | 32.79 | 2 | 99.4 | 2.3 | 27.9 | 8.7 |
| 1 1 5 | 2.6918 | 33.26 | 2 | 133.0 | 3.9 | 33.7 | 12.4 |
| 3 1 −1 | 2.6617 | 33.64 | 2 | 79.3 | 1.4 | 36.0 | 13.8 |
| −1 2 4 | 2.6598 | 33.67 | 2 | 94.6 | 1.9 | 31.8 | 10.8 |
| 1 −1 4 | 2.6459 | 33.85 | 2 | 213.0 | 9.7 | 36.2 | 13.8 |
| 0 3 3 | 2.6206 | 34.19 | 2 | 207.4 | 9.0 | 42.4 | 18.6 |
| 2 3 0 | 2.6031 | 34.42 | 2 | 269.4 | 15.0 | 50.6 | 26.2 |
| 2 3 2 | 2.5974 | 34.50 | 2 | 110.0 | 2.5 | 33.9 | 11.7 |
| 0 3 −1 | 2.5699 | 34.88 | 2 | 215.3 | 9.3 | 35.3 | 12.4 |
| 2 2 −3 | 2.5339 | 35.40 | 2 | 222.4 | 9.6 | 56.9 | 31.4 |
| 3 1 −2 | 2.5144 | 35.68 | 2 | 298.4 | 17.0 | 60.6 | 35.2 |
| 2 −2 0 | 2.5125 | 35.71 | 2 | 166.1 | 5.3 | 42.4 | 17.2 |
| −2 2 2 | 2.5006 | 35.88 | 2 | 257.3 | 12.5 | 51.9 | 25.5 |
| 2 3 −1 | 2.4772 | 36.23 | 2 | 200.1 | 7.4 | 47.2 | 20.8 |
| 3 2 −1 | 2.4675 | 36.38 | 2 | 204.5 | 7.7 | 32.8 | 9.9 |
| 0 1 −5 | 2.4564 | 36.55 | 2 | 118.5 | 2.5 | 29.2 | 7.8 |
| −1 3 1 | 2.4365 | 36.86 | 2 | 198.8 | 7.0 | 45.2 | 18.4 |
| 1 2 −4 | 2.4198 | 37.12 | 2 | 141.7 | 3.5 | 33.6 | 10.1 |
| 3 0 2 | 2.4142 | 37.21 | 2 | 201.2 | 7.0 | 34.4 | 10.5 |
| 3 1 3 | 2.3717 | 37.91 | 2 | 220.1 | 8.1 | 41.9 | 15.0 |
| 0 3 −2 | 2.3633 | 38.05 | 2 | 153.1 | 3.9 | 31.8 | 8.6 |
| 2 3 −2 | 2.3013 | 39.11 | 2 | 129.8 | 2.6 | 33.9 | 9.3 |
| 2 3 4 | 2.2895 | 39.32 | 2 | 148.7 | 3.4 | 31.7 | 8.1 |
| 3 3 1 | 2.2437 | 40.16 | 2 | 245.5 | 8.9 | 47.4 | 17.4 |
| −2 1 5 | 2.2429 | 40.17 | 2 | 240.7 | 8.5 | 44.9 | 15.5 |
| 2 −2 2 | 2.2427 | 40.18 | 2 | 185.7 | 5.1 | 50.4 | 19.6 |
| −1 1 6 | 2.2417 | 40.19 | 2 | 291.6 | 12.5 | 60.9 | 28.6 |
| 2 1 −5 | 2.2121 | 40.76 | 2 | 126.2 | 2.3 | 31.2 | 7.3 |
| 2 0 5 | 2.2120 | 40.76 | 2 | 149.6 | 3.2 | 33.1 | 8.2 |
| −1 3 4 | 2.1896 | 41.20 | 2 | 138.3 | 2.7 | 30.8 | 7.0 |
| 1 0 6 | 2.1821 | 41.34 | 2 | 296.1 | 12.1 | 64.5 | 30.6 |
| 1 4 1 | 2.1777 | 41.43 | 2 | 217.0 | 6.5 | 37.4 | 10.2 |
| 2 4 2 | 2.0961 | 43.12 | 2 | 201.6 | 5.1 | 39.2 | 10.5 |
| 2 3 5 | 2.0954 | 43.14 | 2 | 197.8 | 4.9 | 38.9 | 10.3 |
| 0 4 0 | 2.0469 | 44.21 | 2 | 222.1 | 5.8 | 42.7 | 11.9 |
| 2 0 −6 | 2.0307 | 44.58 | 2 | 179.9 | 3.8 | 48.4 | 15.1 |
| −3 1 4 | 2.0281 | 44.64 | 2 | 182.2 | 3.9 | 35.7 | 8.2 |
| −2 3 2 | 2.0259 | 44.70 | 2 | 189.6 | 4.2 | 40.1 | 10.3 |
| 0 1 7 | 2.0256 | 44.70 | 2 | 176.9 | 3.6 | 36.6 | 8.6 |
| 1 4 4 | 2.0228 | 44.77 | 2 | 151.9 | 2.7 | 45.5 | 13.2 |
| 4 1 −1 | 2.0214 | 44.80 | 2 | 165.9 | 3.2 | 34.7 | 7.7 |
| 4 2 0 | 2.0014 | 45.27 | 2 | 234.7 | 6.2 | 46.9 | 13.8 |
| −3 2 1 | 1.9966 | 45.39 | 2 | 276.0 | 8.5 | 61.3 | 23.4 |
| 1 3 −4 | 1.9892 | 45.57 | 2 | 129.5 | 1.9 | 35.0 | 7.6 |
| −3 2 2 | 1.9766 | 45.87 | 2 | 123.9 | 1.7 | 38.0 | 8.8 |
| 2 −1 5 | 1.9754 | 45.90 | 2 | 188.4 | 3.9 | 35.6 | 7.8 |
| 1 −1 6 | 1.9714 | 46.00 | 2 | 132.9 | 1.9 | 36.2 | 8.0 |
| 4 0 0 | 1.9675 | 46.10 | 2 | 193.0 | 4.0 | 47.9 | 13.9 |
| 2 0 6 | 1.9471 | 46.61 | 2 | 242.7 | 6.2 | 51.5 | 15.8 |
| 1 −2 5 | 1.9316 | 47.00 | 2 | 129.2 | 1.7 | 40.5 | 9.6 |
| 1 4 5 | 1.9017 | 47.79 | 2 | 262.7 | 6.9 | 61.9 | 21.9 |
| 4 2 −2 | 1.8918 | 48.05 | 2 | 181.9 | 3.2 | 51.5 | 15.0 |
| 4 2 3 | 1.8779 | 48.43 | 2 | 204.3 | 4.0 | 51.2 | 14.6 |
| 0 4 5 | 1.8566 | 49.03 | 2 | 188.4 | 3.3 | 36.1 | 7.1 |
| 2 −3 2 | 1.8305 | 49.77 | 2 | 253.2 | 5.8 | 59.8 | 19.0 |
| 3 4 −1 | 1.8259 | 49.91 | 2 | 162.1 | 2.4 | 44.2 | 10.4 |
| 2 2 7 | 1.8153 | 50.22 | 2 | 161.6 | 2.3 | 47.0 | 11.6 |
| −1 4 4 | 1.8088 | 50.41 | 2 | 203.7 | 3.7 | 45.5 | 10.8 |
| 1 −4 1 | 1.7931 | 50.88 | 2 | 205.9 | 3.7 | 46.7 | 11.2 |
| 1 −3 4 | 1.7930 | 50.89 | 2 | 225.1 | 4.4 | 60.5 | 18.8 |
| 1 4 −3 | 1.7879 | 51.04 | 2 | 126.9 | 1.4 | 39.3 | 7.9 |
| 3 1 6 | 1.7810 | 51.25 | 2 | 188.1 | 3.0 | 47.3 | 11.3 |
| 4 2 4 | 1.7794 | 51.30 | 2 | 152.8 | 2.0 | 39.9 | 8.1 |
| 0 1 8 | 1.7724 | 51.52 | 2 | 156.3 | 2.0 | 47.7 | 11.4 |
| 1 4 6 | 1.7702 | 51.59 | 2 | 220.3 | 4.1 | 44.9 | 10.1 |
| 4 1 4 | 1.7646 | 51.77 | 2 | 211.0 | 3.7 | 50.6 | 12.8 |
| 3 4 −2 | 1.7437 | 52.43 | 2 | 121.9 | 1.2 | 41.2 | 8.3 |
| 2 3 −5 | 1.7427 | 52.46 | 2 | 205.4 | 3.4 | 39.7 | 7.7 |
| 3 −2 3 | 1.7273 | 52.97 | 2 | 163.8 | 2.1 | 44.5 | 9.5 |
| 2 5 2 | 1.7230 | 53.11 | 2 | 179.3 | 2.5 | 40.1 | 7.7 |
| −2 2 7 | 1.6976 | 53.97 | 2 | 242.0 | 4.4 | 58.3 | 15.8 |
| 0 5 2 | 1.6804 | 54.57 | 2 | 201.4 | 3.0 | 43.0 | 8.5 |
| −2 3 6 | 1.6749 | 54.76 | 2 | 119.7 | 1.0 | 44.0 | 8.8 |
| −4 1 4 | 1.6641 | 55.15 | 2 | 191.1 | 2.6 | 44.2 | 8.8 |
| 2 5 4 | 1.6587 | 55.34 | 2 | 154.3 | 1.7 | 48.0 | 10.3 |
| 1 4 −4 | 1.6564 | 55.43 | 2 | 264.7 | 5.0 | 60.8 | 16.5 |
| 1 2 −7 | 1.6557 | 55.45 | 2 | 200.3 | 2.8 | 39.6 | 7.0 |
| −2 4 3 | 1.6536 | 55.53 | 2 | 157.8 | 1.8 | 41.1 | 7.5 |
| 4 0 −5 | 1.6406 | 56.01 | 2 | 168.8 | 2.0 | 41.9 | 7.7 |
| 3 2 −6 | 1.6352 | 56.21 | 2 | 257.4 | 4.6 | 62.0 | 16.8 |
| 3 −2 4 | 1.6170 | 56.90 | 2 | 212.0 | 3.0 | 49.3 | 10.4 |
| 4 2 −5 | 1.5760 | 58.52 | 2 | 272.4 | 4.7 | 68.0 | 19.0 |
| 0 1 9 | 1.5745 | 58.58 | 2 | 104.4 | 0.7 | 43.8 | 7.9 |
| 1 5 −2 | 1.5708 | 58.73 | 2 | 188.0 | 2.2 | 51.5 | 10.8 |
| 5 1 −3 | 1.5401 | 60.02 | 2 | 167.5 | 1.7 | 42.2 | 7.0 |
| 4 3 6 | 1.5279 | 60.55 | 2 | 203.0 | 2.4 | 50.1 | 9.8 |
| 0 5 −2 | 1.5186 | 60.96 | 2 | 133.1 | 1.0 | 44.1 | 7.5 |
| 2 4 −5 | 1.5136 | 61.18 | 2 | 153.6 | 1.3 | 48.3 | 9.0 |
| 4 5 3 | 1.4768 | 62.88 | 2 | 178.1 | 1.7 | 47.7 | 8.4 |
| 6 2 1 | 1.3596 | 69.02 | 2 | 170.2 | 1.3 | 46.5 | 7.0 |

## Limits

As a test, six supercells were drawn from the harmonic phonons' own distribution of displacements, with zero-point motion. This is the rms force that the harmonic constants miss in them, as a share of the whole, at the first of 100, 300 and 600 K where it passes 40%. The test's supercell is smaller than the phonons', and has harmonic constants of its own. A large share need not shift an element's mean frequency much.

| T (K) | All atoms of S2 | S | Ca | Se | Hf |
| --- | --- | --- | --- | --- | --- |
| 600 | 39% | 39% | 41% | 42% | 33% |

Texture, absorption, anomalous scattering and diffuse scattering are left out. For Se in S2 42% of the rms force isn't harmonic at 600 K, so that element's motion is rough from there. No separate long-range electric term is added to the phonons, so the splitting of longitudinal from transverse optical modes is missing at Γ and rough near it.
